# The orderings of BaZn3Au5 on framework F3

BaZn3Au5 is treated as an alloy, with no charges. This lists ways in which its elements can be arranged on one framework, each relaxed, atoms and cell together. These energies come from a learned interatomic potential, not from DFT, and are for static structures at zero pressure.

Framework F3 was taken from state S477. In its cell of 54 atoms, Zn and Au share sites, which gives 7309837001104 arrangements. With the shared sites taken as alike it has space group P1, and 1 symmetry operations map the cell on itself. 1904 distinct ones were relaxed. A lattice cluster expansion proposed most of them, by importance sampling, but every energy is the potential's own. In 655 the atoms left the framework as they relaxed.

The mean cell, in Å and degrees: a 5.415, b 7.905, c 25.159, α 94.6, β 92.6, γ 90.4
Its other atoms, in fractional coordinates:
Ba 0.948 0.447 0.667
Ba 0.480 0.994 0.830
Ba 0.081 0.567 0.326
Ba 0.419 0.870 0.504
Ba 0.020 0.534 0.999
Ba 0.557 0.060 0.161
The shared sites:
1 0.266 0.906 0.958
2 0.239 0.388 0.870
3 0.764 0.905 0.958
4 0.205 0.087 0.707
5 0.700 0.087 0.707
6 0.727 0.609 0.795
7 0.739 0.386 0.871
8 0.221 0.607 0.794
9 0.994 0.728 0.882
10 0.510 0.249 0.948
11 0.502 0.654 0.907
12 0.958 0.829 0.740
13 0.454 0.723 0.712
14 0.004 0.160 0.921
15 0.467 0.339 0.758
16 0.971 0.260 0.785
17 0.189 0.834 0.629
18 0.180 0.311 0.541
19 0.695 0.834 0.630
20 0.140 0.012 0.383
21 0.691 0.200 0.370
22 0.001 0.465 0.458
23 0.675 0.323 0.537
24 0.586 0.525 0.399
25 0.928 0.643 0.550
26 0.442 0.164 0.617
27 0.435 0.559 0.595
28 0.905 0.778 0.441
29 0.567 0.836 0.364
30 0.931 0.065 0.581
31 0.385 0.270 0.444
32 0.896 0.121 0.465
33 0.341 0.008 0.288
34 0.318 0.470 0.200
35 0.842 0.997 0.289
36 0.274 0.164 0.034
37 0.772 0.162 0.035
38 0.799 0.680 0.123
39 0.810 0.468 0.200
40 0.293 0.682 0.123
41 0.066 0.803 0.212
42 0.576 0.317 0.278
43 0.570 0.726 0.248
44 0.039 0.913 0.072
45 0.530 0.815 0.043
46 0.076 0.213 0.233
47 0.534 0.406 0.091
48 0.043 0.323 0.117

Each line gives the elements on the shared sites in that order, the space group before relaxing if it isn't P1, the number of arrangements that symmetry makes the same as this one, the relaxed volume in Å³/atom, and the energy in meV per atom above the lowest state of BaZn3Au5 that the search found. These are the 100 lowest of the 1904, in no order.

Zn Zn Zn Au Zn Au Zn Zn Au Au Au Au Au Au Au Au Zn Zn Zn Zn Zn Au Zn Zn Au Au Au Au Au Au Au Au Au Zn Zn Zn Au Zn Zn Au Au Au Au Au Au Au Au Au, ×1, 19.40, +6.1, left the framework
Zn Zn Zn Au Zn Zn Zn Au Au Au Au Au Au Au Au Au Zn Au Zn Au Zn Zn Zn Zn Au Au Au Au Au Au Au Au Zn Zn Zn Zn Au Zn Zn Au Au Au Au Au Au Au Au Au, ×1, 19.40, +4.7, left the framework
Zn Zn Zn Au Zn Zn Au Zn Au Au Au Au Au Au Au Au Zn Zn Zn Zn Zn Au Zn Zn Au Au Au Au Au Au Au Au Zn Zn Au Zn Au Au Zn Zn Au Au Au Au Au Au Au Au, ×1, 19.41, +4.6, left the framework
Au Zn Zn Zn Au Zn Au Zn Au Au Au Au Au Au Au Au Zn Zn Zn Au Zn Au Zn Zn Au Au Au Au Au Au Au Au Zn Zn Zn Zn Zn Zn Zn Au Au Au Au Au Au Au Au Au, ×1, 19.41, +5.2, left the framework
Au Au Zn Zn Au Au Zn Zn Au Au Zn Au Au Au Au Au Zn Zn Zn Zn Zn Au Zn Zn Au Au Au Au Au Au Au Au Zn Au Zn Zn Zn Au Zn Zn Au Au Au Au Au Au Au Au, ×1, 19.44, +5.9, left the framework
Zn Zn Zn Zn Au Au Au Zn Au Au Au Au Au Au Au Au Zn Zn Zn Zn Zn Au Zn Zn Au Au Au Au Au Au Au Au Zn Zn Au Zn Au Zn Zn Zn Au Au Au Au Au Au Au Au, ×1, 19.43, +5.3, left the framework
Zn Zn Zn Au Zn Zn Au Zn Au Au Au Au Au Au Au Au Zn Zn Zn Au Zn Zn Zn Zn Au Au Au Au Au Au Au Au Zn Zn Au Zn Au Au Zn Zn Au Au Au Au Au Au Au Au, ×1, 19.41, +3.0, left the framework
Zn Zn Zn Zn Zn Zn Zn Au Au Au Au Au Au Au Au Au Zn Zn Zn Zn Zn Au Au Zn Au Au Au Au Au Au Au Au Zn Zn Au Zn Au Au Zn Zn Au Au Au Au Au Au Au Au, ×1, 19.41, +2.5, left the framework
Au Zn Zn Zn Au Au Zn Zn Au Au Au Au Au Au Zn Au Zn Zn Zn Zn Zn Au Au Zn Au Au Au Au Au Au Au Au Zn Zn Zn Zn Au Au Zn Zn Au Au Au Au Au Au Au Au, ×1, 19.42, +5.7, left the framework
Zn Zn Zn Zn Au Au Zn Zn Au Au Au Au Au Au Au Au Zn Zn Zn Zn Zn Au Au Zn Au Au Au Au Au Au Au Au Zn Zn Au Zn Zn Au Zn Zn Au Au Au Au Au Au Au Au, ×1, 19.39, +2.2, left the framework
Zn Au Zn Au Zn Au Zn Zn Au Au Au Au Au Au Au Au Zn Zn Zn Zn Zn Au Zn Zn Au Au Au Au Au Au Au Au Zn Zn Zn Zn Au Au Zn Zn Au Au Au Au Au Au Au Au, ×1, 19.38, +3.5, left the framework
Zn Zn Zn Zn Au Au Zn Zn Au Au Au Au Au Au Au Au Zn Zn Zn Zn Zn Au Au Zn Au Au Au Au Au Au Au Au Zn Zn Zn Zn Au Au Zn Zn Au Au Au Au Au Au Au Au, ×1, 19.38, +1.6, left the framework
Au Zn Zn Zn Au Zn Zn Zn Au Au Au Au Au Au Au Au Zn Zn Zn Zn Zn Au Zn Zn Au Au Au Au Au Au Au Au Zn Zn Au Zn Au Au Zn Zn Au Au Au Au Au Au Au Au, ×1, 19.42, +3.7, left the framework
Zn Zn Zn Au Zn Au Zn Zn Au Au Au Au Au Au Au Au Zn Zn Zn Au Zn Au Zn Zn Au Au Au Au Au Au Au Au Zn Zn Zn Zn Au Au Zn Zn Au Au Au Au Au Au Au Au, ×1, 19.38, +3.1, left the framework
Zn Zn Zn Zn Au Au Zn Zn Au Au Au Zn Au Au Au Au Au Zn Zn Zn Zn Au Zn Zn Au Au Au Au Au Au Au Au Zn Zn Au Zn Au Au Zn Zn Au Au Au Au Au Au Au Au, ×1, 19.43, +6.1, left the framework
Au Zn Zn Zn Zn Au Zn Zn Au Au Au Au Au Au Au Au Au Zn Zn Zn Zn Au Zn Zn Au Au Au Au Au Au Au Au Au Zn Zn Zn Zn Au Zn Zn Au Au Au Au Au Au Au Au, ×1, 19.40, +4.2, left the framework
Zn Zn Zn Zn Au Au Zn Zn Au Au Au Au Au Au Au Au Zn Zn Zn Zn Zn Au Au Zn Au Au Au Au Au Au Au Au Au Zn Zn Zn Zn Au Zn Zn Au Au Au Au Au Au Au Au, ×1, 19.40, +2.1, left the framework
Zn Zn Zn Zn Zn Zn Zn Au Au Au Au Au Au Au Au Au Zn Zn Zn Au Zn Au Au Zn Au Au Au Au Au Au Au Au Zn Zn Zn Zn Au Zn Zn Au Au Au Au Au Au Au Au Au, ×1, 19.40, +3.5, left the framework
Zn Zn Au Zn Au Zn Zn Zn Au Au Au Au Au Au Au Au Zn Zn Zn Zn Zn Au Au Zn Au Au Au Au Au Au Au Au Zn Zn Au Zn Zn Au Zn Zn Au Au Au Au Au Au Au Au, ×1, 19.40, +1.6, left the framework
Zn Zn Zn Zn Au Zn Zn Zn Au Au Au Au Au Au Au Au Zn Zn Zn Au Zn Au Au Zn Au Au Au Au Au Au Au Au Zn Zn Zn Zn Au Au Zn Zn Au Au Au Au Au Au Au Au, ×1, 19.38, +1.9, left the framework
Zn Zn Zn Zn Au Zn Au Zn Au Au Au Au Au Au Au Au Zn Zn Zn Au Zn Au Zn Zn Au Au Au Au Au Au Au Au Zn Zn Zn Au Zn Au Zn Zn Au Au Au Au Au Au Au Au, ×1, 19.41, +5.1, left the framework
Zn Zn Zn Zn Au Zn Zn Au Au Au Au Au Au Au Au Au Zn Zn Zn Au Zn Au Zn Zn Au Au Au Au Au Au Au Au Zn Zn Zn Zn Au Au Zn Zn Au Au Au Au Au Au Au Au, ×1, 19.41, +3.6, left the framework
Au Zn Zn Zn Au Zn Zn Zn Au Au Au Au Au Au Au Au Zn Zn Zn Au Zn Au Zn Zn Au Au Au Au Au Au Au Au Zn Zn Zn Zn Au Zn Zn Au Au Au Au Au Au Au Au Au, ×1, 19.40, +3.0, left the framework
Au Zn Zn Zn Zn Zn Zn Zn Au Au Au Au Au Au Au Au Zn Zn Zn Zn Zn Au Au Zn Au Au Au Au Au Au Au Au Au Zn Zn Zn Au Zn Zn Au Au Au Au Au Au Au Au Au, ×1, 19.38, +1.6, left the framework
Zn Zn Zn Au Au Zn Zn Au Au Au Au Au Au Au Zn Au Zn Zn Zn Zn Zn Au Au Zn Au Au Au Au Au Au Au Au Zn Zn Zn Zn Au Au Zn Zn Au Au Au Au Au Au Au Au, ×1, 19.39, +6.2, left the framework
Zn Zn Zn Zn Au Au Zn Zn Au Au Au Au Au Au Au Au Zn Zn Zn Au Zn Au Zn Zn Au Au Au Au Au Au Au Au Zn Zn Zn Zn Au Zn Zn Au Au Au Au Au Au Au Au Au, ×1, 19.39, +3.1, left the framework
Au Zn Zn Au Zn Au Zn Zn Au Au Au Au Au Au Au Au Zn Zn Zn Zn Zn Au Zn Zn Au Au Au Au Au Au Au Au Zn Zn Zn Zn Au Au Zn Zn Au Au Au Au Au Au Au Au, ×1, 19.38, +4.0, left the framework
Zn Zn Zn Zn Au Zn Zn Zn Au Au Au Au Au Au Au Au Zn Zn Zn Zn Zn Au Au Zn Au Au Au Au Au Au Au Au Zn Zn Zn Zn Au Au Zn Au Au Au Au Au Au Au Au Au, ×1, 19.39, +5.7, left the framework
Zn Zn Zn Zn Au Au Zn Zn Au Au Au Au Au Au Au Au Zn Zn Zn Au Zn Au Au Zn Au Au Au Au Au Au Au Au Zn Zn Zn Zn Au Au Zn Zn Au Au Au Zn Au Au Au Au, ×1, 19.40, +6.1, left the framework
Zn Zn Zn Zn Au Zn Zn Zn Au Au Au Au Au Au Au Au Zn Zn Zn Au Zn Au Zn Zn Au Au Au Au Au Au Au Au Zn Zn Au Zn Au Au Zn Zn Au Au Au Au Au Au Au Au, ×1, 19.39, +2.4, left the framework
Au Zn Zn Au Zn Zn Zn Au Au Au Au Au Au Au Au Au Zn Zn Zn Au Zn Au Zn Zn Au Au Au Au Au Au Au Au Zn Zn Zn Zn Au Zn Zn Zn Au Au Au Au Au Au Au Au, ×1, 19.38, +1.6, left the framework
Zn Zn Zn Au Zn Au Zn Zn Au Au Au Au Au Au Au Au Zn Zn Zn Zn Zn Au Au Zn Au Au Au Au Au Au Au Au Zn Zn Zn Zn Au Zn Zn Au Au Au Au Au Au Au Au Au, ×1, 19.40, +5.0, left the framework
Zn Zn Zn Au Zn Zn Zn Au Au Au Au Au Au Au Au Au Zn Zn Zn Zn Zn Au Zn Zn Au Au Au Au Au Au Au Au Zn Zn Au Zn Au Au Zn Zn Au Au Au Au Au Au Au Au, ×1, 19.39, +3.4, left the framework
Zn Zn Zn Zn Au Au Zn Zn Au Au Au Au Au Au Au Au Zn Zn Zn Zn Zn Au Au Zn Au Au Au Au Au Au Au Au Zn Zn Zn Au Zn Au Zn Zn Au Au Au Au Au Au Au Au, ×1, 19.41, +3.6, left the framework
Zn Zn Zn Zn Au Au Au Zn Au Au Au Au Au Au Au Au Zn Zn Zn Zn Zn Au Zn Zn Au Au Au Au Au Au Au Au Zn Zn Zn Zn Au Au Zn Zn Au Au Au Au Au Au Au Au, ×1, 19.41, +5.2, left the framework
Zn Zn Zn Zn Au Au Zn Zn Au Au Au Au Au Au Zn Au Zn Zn Zn Au Zn Au Au Zn Au Au Au Au Au Au Au Au Zn Zn Zn Zn Au Au Zn Zn Au Au Au Au Au Au Au Au, ×1, 19.40, +5.6, left the framework
Zn Zn Au Zn Au Zn Au Zn Au Au Au Au Au Zn Au Au Au Zn Zn Zn Zn Au Zn Zn Au Au Au Au Au Au Au Au Zn Zn Zn Zn Au Au Zn Zn Au Au Au Au Au Au Au Au, ×1, 19.47, +6.0, left the framework
Zn Au Zn Au Zn Zn Zn Zn Au Au Au Au Au Au Au Au Zn Zn Zn Zn Zn Au Zn Zn Au Au Au Au Au Au Au Au Zn Zn Au Au Zn Zn Zn Au Au Au Au Au Au Au Au Au, ×1, 19.41, +4.5, left the framework
Zn Zn Zn Au Zn Au Zn Zn Au Au Au Au Au Au Au Au Zn Zn Zn Au Zn Au Zn Zn Au Au Au Au Au Au Au Au Zn Zn Zn Au Zn Au Zn Zn Au Au Au Au Au Au Au Au, ×1, 19.40, +4.2, left the framework
Zn Zn Zn Zn Au Au Zn Zn Au Au Au Au Au Au Au Au Zn Zn Zn Zn Zn Au Zn Zn Au Au Au Au Au Au Au Au Au Zn Zn Zn Au Au Zn Zn Au Au Au Au Au Au Au Au, ×1, 19.39, +3.3, left the framework
Zn Zn Zn Au Zn Zn Zn Au Au Au Au Au Au Au Au Au Zn Zn Zn Au Zn Au Zn Zn Au Au Au Au Au Au Au Au Zn Zn Zn Zn Au Zn Zn Au Au Au Au Au Au Au Au Au, ×1, 19.38, +3.2, left the framework
Zn Zn Zn Zn Zn Au Zn Zn Au Au Au Au Au Au Au Au Zn Zn Zn Au Zn Au Zn Zn Au Au Au Au Au Au Au Au Zn Zn Au Au Zn Au Zn Zn Au Au Au Au Au Au Au Au, ×1, 19.39, +3.5, left the framework
Zn Zn Zn Au Zn Au Zn Zn Au Au Au Au Au Au Au Au Zn Zn Zn Au Zn Au Zn Zn Au Au Au Au Au Au Au Au Zn Au Zn Zn Au Zn Zn Zn Au Au Au Au Au Au Au Au, ×1, 19.39, +4.6, left the framework
Au Zn Zn Zn Au Zn Zn Au Au Au Au Au Au Au Au Au Zn Zn Zn Zn Zn Au Zn Zn Au Au Au Au Au Au Au Au Zn Zn Zn Zn Au Au Zn Zn Au Au Au Au Au Au Au Au, ×1, 19.39, +3.5, left the framework
Zn Zn Zn Zn Au Au Zn Zn Au Au Au Au Au Au Au Au Zn Zn Zn Zn Zn Au Zn Zn Au Au Au Au Au Au Au Au Zn Zn Au Zn Au Au Zn Zn Au Au Au Au Au Au Au Au, ×1, 19.40, +3.4, left the framework
Zn Zn Zn Zn Au Zn Zn Zn Au Au Au Au Au Au Au Au Zn Zn Zn Au Zn Au Zn Zn Au Au Au Au Au Au Au Au Zn Au Zn Zn Au Au Zn Zn Au Au Au Au Au Au Au Au, ×1, 19.39, +2.5, left the framework
Zn Zn Zn Zn Au Zn Au Zn Au Au Au Au Au Au Au Au Zn Zn Zn Au Zn Au Zn Zn Au Au Au Au Au Au Au Au Zn Zn Zn Zn Au Au Zn Zn Au Au Au Au Au Au Au Au, ×1, 19.39, +3.0, left the framework
Zn Zn Au Zn Au Au Zn Zn Au Au Au Au Au Au Au Au Zn Zn Zn Au Zn Au Zn Zn Au Au Au Au Au Au Au Au Zn Zn Zn Zn Zn Au Zn Zn Au Au Au Au Au Au Au Au, ×1, 19.39, +3.0, left the framework
Zn Au Zn Au Zn Au Zn Zn Au Au Au Au Au Au Au Au Zn Zn Zn Zn Zn Au Zn Zn Au Au Au Au Au Au Au Au Zn Zn Zn Au Zn Zn Zn Au Au Au Au Au Au Au Au Au, ×1, 19.38, +3.3, left the framework
Zn Zn Zn Zn Au Au Zn Zn Au Au Au Au Au Au Au Au Zn Zn Zn Zn Zn Au Au Zn Au Au Au Au Au Au Au Au Au Zn Zn Zn Au Au Zn Zn Au Au Au Zn Au Au Au Au, ×1, 19.40, +5.7, left the framework
Zn Zn Zn Zn Zn Au Zn Zn Au Au Au Au Au Au Au Au Zn Zn Au Au Zn Au Zn Zn Au Au Au Zn Au Au Au Au Zn Zn Au Zn Au Au Zn Zn Au Au Au Au Au Au Au Au, ×1, 19.41, +5.7, left the framework
Zn Zn Zn Au Zn Au Zn Zn Au Au Au Au Au Au Au Au Zn Zn Zn Zn Zn Au Zn Zn Au Au Au Au Au Au Au Au Zn Au Zn Au Zn Au Zn Zn Au Au Au Au Au Au Au Au, ×1, 19.41, +4.3, left the framework
Zn Zn Zn Au Au Zn Zn Zn Au Au Au Au Au Au Au Au Zn Zn Zn Zn Zn Au Zn Zn Au Au Au Au Au Au Au Au Zn Zn Au Zn Au Au Zn Zn Au Au Au Au Au Au Au Au, ×1, 19.40, +6.2, left the framework
Zn Zn Zn Zn Au Zn Au Zn Au Au Au Au Au Au Au Au Au Zn Zn Zn Zn Au Zn Zn Au Au Au Au Au Au Au Au Au Zn Zn Zn Au Zn Zn Zn Au Au Au Au Au Au Au Au, ×1, 19.37, 0.0, left the framework
Zn Zn Zn Zn Au Zn Au Zn Au Au Au Au Au Au Au Au Zn Zn Zn Zn Zn Au Zn Zn Au Au Au Au Au Au Au Au Zn Zn Au Zn Au Au Zn Zn Au Au Au Au Au Au Au Au, ×1, 19.41, +4.1, left the framework
Zn Zn Zn Au Zn Au Zn Zn Au Au Au Au Au Au Au Au Zn Zn Zn Au Zn Au Zn Zn Au Au Au Au Au Au Au Au Zn Zn Zn Au Zn Zn Zn Au Au Au Au Au Au Au Au Au, ×1, 19.38, +3.2, left the framework
Zn Au Zn Au Zn Zn Zn Zn Au Au Au Au Au Au Au Au Zn Zn Zn Zn Zn Au Zn Zn Au Au Au Au Au Au Au Au Zn Zn Au Au Zn Au Zn Zn Au Au Au Au Au Au Au Au, ×1, 19.40, +5.6, left the framework
Zn Zn Zn Zn Au Au Zn Zn Au Au Au Zn Au Au Au Au Zn Zn Zn Au Zn Au Zn Zn Au Au Au Au Au Au Au Au Zn Zn Au Zn Au Au Zn Zn Au Au Au Au Au Au Au Au, ×1, 19.41, +6.0, left the framework
Zn Zn Au Zn Au Zn Au Zn Au Au Au Au Au Au Au Au Zn Zn Zn Au Zn Au Zn Zn Au Au Au Au Au Au Au Au Zn Zn Zn Zn Zn Au Zn Zn Au Au Au Au Au Au Au Au, ×1, 19.42, +4.0, left the framework
Au Zn Zn Zn Au Au Zn Zn Au Au Au Au Au Au Au Au Zn Zn Zn Zn Zn Au Zn Zn Au Au Au Au Au Au Au Au Zn Zn Au Zn Au Zn Zn Zn Au Au Au Au Au Au Au Au, ×1, 19.41, +2.8, left the framework
Zn Zn Zn Zn Au Au Zn Zn Au Au Au Au Au Au Au Au Zn Zn Zn Au Zn Au Zn Zn Au Au Au Au Au Au Au Au Zn Zn Zn Zn Au Au Zn Zn Au Au Au Au Au Au Au Au, ×1, 19.38, +1.9, left the framework
Zn Zn Zn Au Zn Au Zn Zn Au Au Au Au Au Au Au Au Zn Zn Zn Au Zn Zn Au Zn Au Au Au Au Au Au Au Au Zn Zn Zn Zn Au Au Zn Zn Au Au Au Au Au Au Au Au, ×1, 19.41, +5.0, left the framework
Zn Zn Zn Zn Au Au Zn Zn Au Au Au Au Au Au Au Au Zn Zn Zn Au Zn Au Zn Zn Au Au Au Au Au Au Au Au Zn Zn Au Zn Zn Au Zn Zn Au Au Au Au Au Au Au Au, ×1, 19.38, +1.9, left the framework
Zn Zn Zn Zn Au Au Zn Zn Au Au Au Au Au Au Au Au Zn Zn Zn Au Zn Au Au Zn Au Au Au Au Au Au Zn Au Zn Zn Zn Zn Au Au Zn Zn Au Au Au Au Au Au Au Au, ×1, 19.41, +5.1, left the framework
Zn Zn Zn Au Zn Zn Zn Au Au Au Au Au Au Au Au Au Zn Zn Zn Zn Zn Au Zn Zn Au Au Au Au Au Au Au Au Zn Zn Au Zn Au Zn Zn Au Au Au Au Au Au Au Au Au, ×1, 19.41, +5.1, left the framework
Zn Zn Zn Zn Au Au Zn Zn Au Au Au Au Au Au Zn Au Zn Zn Zn Zn Zn Au Au Zn Au Au Au Au Au Au Au Au Au Zn Zn Zn Au Au Zn Zn Au Au Au Au Au Au Au Au, ×1, 19.40, +5.6, left the framework
Zn Zn Zn Zn Zn Au Au Zn Au Au Au Au Au Au Au Au Zn Zn Zn Zn Zn Au Au Zn Au Au Au Au Au Au Au Au Zn Zn Zn Zn Au Au Zn Zn Au Au Au Au Au Au Au Au, ×1, 19.45, +4.6, left the framework
Zn Zn Zn Zn Au Zn Au Zn Au Au Au Au Au Au Au Au Zn Zn Zn Au Zn Au Zn Zn Au Au Au Au Au Au Au Au Zn Zn Zn Zn Au Zn Zn Au Au Au Au Au Au Au Au Au, ×1, 19.39, +4.1, left the framework
Zn Zn Zn Au Zn Au Zn Zn Au Au Au Au Au Au Au Au Zn Zn Zn Zn Zn Au Zn Zn Au Au Au Au Au Au Au Au Zn Zn Au Au Zn Au Zn Zn Au Au Au Au Au Au Au Au, ×1, 19.41, +6.0, left the framework
Zn Zn Au Zn Au Au Zn Zn Au Au Au Au Au Au Au Au Zn Zn Zn Zn Zn Au Au Zn Au Au Au Au Au Au Au Au Zn Zn Zn Zn Au Zn Zn Zn Au Au Au Au Au Au Au Au, ×1, 19.44, +4.2, left the framework
Zn Zn Zn Au Zn Zn Zn Au Au Au Au Au Au Au Au Au Zn Zn Zn Au Zn Au Zn Zn Au Au Au Au Au Au Au Au Zn Zn Zn Zn Au Au Zn Zn Au Au Au Au Au Au Au Au, ×1, 19.38, +1.9, left the framework
Zn Zn Zn Zn Au Au Zn Zn Au Au Au Au Au Au Au Au Zn Zn Zn Zn Zn Au Au Zn Au Au Au Au Au Au Au Au Zn Zn Au Zn Au Au Zn Zn Au Au Au Zn Au Au Au Au, ×1, 19.41, +5.9, left the framework
Zn Zn Zn Zn Au Zn Au Au Au Au Au Au Au Au Zn Au Zn Zn Zn Au Zn Au Zn Zn Au Au Au Au Au Au Au Au Zn Zn Zn Zn Au Au Zn Zn Au Au Au Au Au Au Au Au, ×1, 19.42, +6.1, left the framework
Zn Zn Zn Zn Au Zn Zn Au Au Au Au Au Au Au Au Au Zn Zn Zn Zn Zn Au Au Zn Au Au Au Au Au Au Au Au Zn Zn Zn Zn Au Au Zn Zn Au Au Au Au Au Au Au Au, ×1, 19.40, +3.0, left the framework
Zn Zn Zn Zn Au Au Zn Zn Au Au Au Au Au Au Au Au Zn Zn Zn Zn Zn Au Zn Zn Au Au Au Au Au Au Au Au Zn Zn Au Zn Au Zn Zn Au Au Au Au Au Au Au Au Au, ×1, 19.41, +5.0, left the framework
Zn Zn Zn Au Zn Zn Zn Au Au Au Au Au Au Au Au Au Zn Zn Zn Au Zn Au Au Zn Au Au Au Au Au Au Zn Au Zn Zn Zn Zn Au Au Zn Zn Au Au Au Au Au Au Au Au, ×1, 19.41, +5.5, left the framework
Zn Zn Zn Zn Au Zn Zn Au Au Au Au Au Au Au Au Au Zn Zn Zn Zn Zn Au Au Zn Au Au Au Au Au Au Au Au Zn Zn Au Zn Zn Au Zn Zn Au Au Au Au Au Au Au Au, ×1, 19.40, +3.7, left the framework
Zn Zn Zn Zn Au Au Zn Zn Au Au Au Au Au Au Au Au Zn Zn Zn Zn Zn Au Au Zn Au Au Au Au Au Au Au Au Zn Zn Zn Zn Au Zn Zn Au Au Au Au Au Au Au Au Au, ×1, 19.39, +2.7, left the framework
Zn Au Zn Zn Au Au Zn Zn Au Au Au Au Au Au Au Au Zn Zn Zn Zn Zn Au Zn Zn Au Au Au Au Au Au Au Au Zn Zn Au Zn Au Zn Zn Zn Au Au Au Au Au Au Au Au, ×1, 19.40, +2.6, left the framework
Au Zn Zn Zn Au Au Zn Zn Au Au Au Au Au Au Au Au Zn Zn Zn Zn Zn Au Zn Zn Au Au Au Au Au Au Au Au Zn Zn Au Zn Zn Au Zn Zn Au Au Au Au Au Au Au Au, ×1, 19.41, +4.7, left the framework
Zn Zn Zn Zn Au Zn Zn Zn Au Au Au Au Au Au Au Au Zn Zn Zn Zn Zn Au Au Zn Au Au Au Au Au Au Au Au Zn Zn Au Zn Au Au Zn Zn Au Au Au Au Au Au Au Au, ×1, 19.39, +2.0, left the framework
Au Zn Zn Zn Au Au Zn Zn Au Au Au Au Au Au Au Au Zn Zn Zn Zn Zn Au Zn Zn Au Au Au Au Au Au Au Au Zn Zn Zn Zn Au Au Zn Zn Au Au Au Au Au Au Au Au, ×1, 19.38, +2.6, left the framework
Zn Zn Zn Au Zn Au Zn Zn Au Au Au Au Au Au Au Au Zn Zn Zn Au Zn Au Zn Zn Au Au Au Au Au Au Au Au Zn Zn Zn Zn Au Zn Zn Au Au Au Au Au Au Au Au Au, ×1, 19.39, +4.8, left the framework
Zn Zn Au Zn Au Au Zn Zn Au Au Au Au Au Au Au Au Zn Zn Zn Zn Zn Au Zn Zn Au Au Au Au Au Au Au Au Zn Zn Au Zn Au Zn Zn Zn Au Au Au Au Au Au Au Au, ×1, 19.46, +5.8, left the framework
Zn Zn Zn Zn Au Au Zn Zn Au Au Au Au Au Au Au Au Zn Zn Zn Au Zn Au Zn Zn Au Au Au Au Au Au Au Au Zn Zn Zn Au Zn Au Zn Zn Au Au Au Au Au Au Au Au, ×1, 19.40, +3.5, left the framework
Zn Zn Zn Au Zn Au Zn Zn Au Au Au Au Au Au Au Au Zn Zn Zn Zn Zn Au Zn Zn Au Au Au Au Au Au Au Au Au Zn Zn Zn Au Au Zn Zn Au Au Au Au Au Au Au Au, ×1, 19.39, +4.9, left the framework
Zn Zn Au Au Zn Au Zn Zn Au Au Au Au Au Au Au Au Zn Zn Zn Zn Zn Au Zn Zn Au Au Au Au Au Au Au Au Zn Zn Au Zn Zn Zn Zn Au Au Au Au Au Au Au Au Au, ×1, 19.40, +6.0, left the framework
Zn Zn Zn Zn Au Au Zn Zn Au Au Au Au Au Au Au Au Zn Zn Zn Zn Zn Au Au Zn Au Au Au Au Au Au Au Au Zn Au Zn Zn Au Au Zn Zn Au Au Au Au Au Au Au Zn, ×1, 19.45, +5.9, left the framework
Au Au Zn Zn Au Zn Zn Zn Au Au Au Au Au Au Au Au Zn Zn Zn Zn Zn Au Zn Zn Au Au Au Au Au Au Au Au Zn Zn Zn Zn Au Au Zn Zn Au Au Au Au Au Au Au Au, ×1, 19.42, +5.0, left the framework
Zn Zn Zn Au Zn Au Zn Zn Au Au Au Au Au Au Au Au Zn Zn Zn Zn Zn Au Zn Zn Au Au Au Au Au Au Au Au Zn Zn Au Zn Au Au Zn Zn Au Au Au Au Au Au Au Au, ×1, 19.39, +4.6, left the framework
Au Zn Zn Au Zn Au Zn Zn Au Au Au Au Au Au Au Au Zn Zn Zn Au Zn Au Zn Zn Au Au Au Au Au Au Au Au Zn Zn Zn Zn Au Zn Zn Zn Au Au Au Au Au Au Au Au, ×1, 19.39, +3.5, left the framework
Zn Zn Zn Zn Au Au Zn Zn Au Au Au Au Au Au Au Au Zn Zn Zn Au Zn Au Au Zn Au Au Au Zn Au Au Au Au Zn Zn Zn Zn Au Au Zn Zn Au Au Au Au Au Au Au Au, ×1, 19.41, +6.1, left the framework
Zn Zn Zn Zn Au Au Zn Zn Au Au Au Au Au Au Au Au Zn Zn Zn Au Zn Au Au Zn Au Au Au Au Au Au Au Au Zn Zn Zn Zn Zn Au Zn Zn Au Au Au Au Au Au Au Au, ×1, 19.39, +2.5, left the framework
Zn Zn Zn Zn Au Zn Zn Au Au Au Au Au Au Au Au Au Zn Zn Zn Zn Zn Au Zn Zn Au Au Au Au Au Au Au Au Au Zn Zn Zn Au Au Zn Zn Au Au Au Au Au Au Au Au, ×1, 19.41, +4.5, left the framework
Zn Zn Zn Au Zn Zn Zn Au Au Au Au Au Au Au Au Au Zn Zn Zn Au Zn Au Zn Zn Au Au Au Au Au Au Au Au Zn Zn Zn Au Zn Au Zn Zn Au Au Au Au Au Au Au Au, ×1, 19.39, +3.2, left the framework
Zn Zn Zn Zn Au Au Au Zn Au Au Au Au Au Au Au Au Zn Zn Zn Au Zn Au Zn Zn Au Au Au Au Au Au Au Au Zn Zn Zn Zn Au Zn Zn Zn Au Au Au Au Au Au Au Au, ×1, 19.42, +4.7, left the framework
Zn Zn Zn Zn Au Au Zn Zn Au Au Au Au Au Au Au Au Au Zn Zn Au Zn Au Zn Zn Au Au Au Zn Au Au Au Au Zn Zn Zn Zn Au Au Zn Zn Au Au Au Au Au Au Au Au, ×1, 19.39, +5.5, left the framework
Zn Zn Zn Zn Au Au Zn Zn Au Au Au Au Au Au Au Au Zn Zn Zn Zn Zn Au Zn Zn Au Au Au Au Au Au Au Au Zn Zn Au Au Zn Zn Zn Au Au Au Au Au Au Au Au Au, ×1, 19.41, +4.0, left the framework
Zn Zn Zn Au Zn Zn Au Zn Au Au Au Au Au Au Au Au Zn Zn Zn Au Zn Au Zn Zn Au Au Au Au Au Au Au Au Zn Zn Zn Zn Au Au Zn Zn Au Au Au Au Au Au Au Au, ×1, 19.39, +3.4, left the framework
Zn Zn Au Au Zn Au Zn Zn Au Au Au Au Au Au Au Au Zn Zn Zn Au Zn Au Zn Zn Au Au Au Au Au Au Au Au Zn Zn Zn Zn Zn Au Zn Zn Au Au Au Au Au Au Au Au, ×1, 19.38, +4.1, left the framework

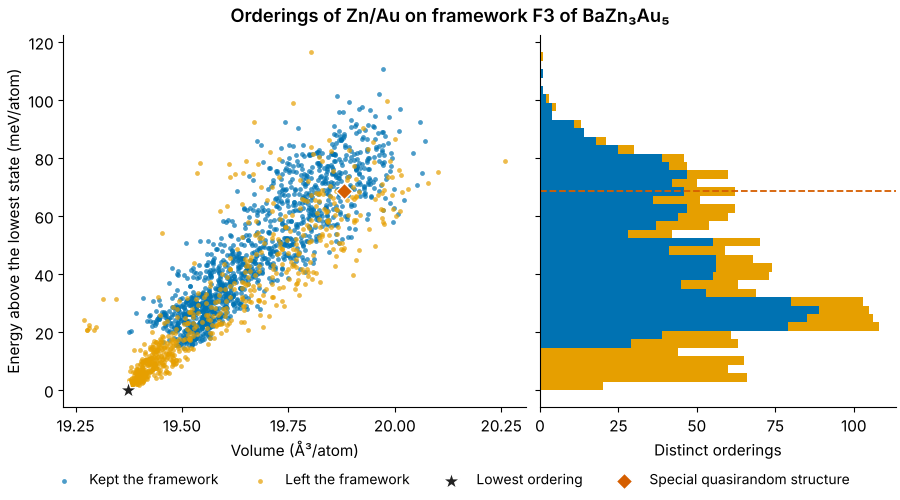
A sample of 1,904 orderings of Zn/Au in the 54-atom cell of framework F3, weighted towards low energies, lies from 0.0 to +116.5 meV/atom once relaxed. The special quasirandom structure lies at +68.6. In 655 the atoms left the framework.
